# The orderings of Yb4Pb3Se3N12 on framework F1

The nominal charges in Yb4Pb3Se3N12 are Yb +3, Pb +4, Se +4 and N -3. This lists ways in which its elements can be arranged on one framework, each relaxed, atoms and cell together. These energies come from a learned interatomic potential, not from DFT, and are for static structures at zero pressure.

Framework F1 was taken from state S6. In its cell of 44 atoms, Se and Pb share sites, which gives 924 arrangements. With the shared sites taken as alike it has space group P1, and 1 symmetry operations map the cell on itself. Symmetry leaves 924 distinct ones, and all were relaxed. In 123 the atoms left the framework as they relaxed.

The mean cell, in Å and degrees: a 6.058, b 6.061, c 27.806, α 85.1, β 88.7, γ 78.9
Its other atoms, in fractional coordinates:
Yb 0.815 0.105 0.140
Yb 0.816 0.676 0.908
Yb 0.312 0.112 0.091
Yb 0.326 0.706 0.858
Yb 0.320 0.602 0.141
Yb 0.334 0.194 0.907
Yb 0.828 0.632 0.092
Yb 0.826 0.202 0.858
N 0.877 0.870 0.549
N 0.830 0.977 0.374
N 0.075 0.454 0.863
N 0.566 0.371 0.096
N 0.713 0.837 0.540
N 0.828 0.375 0.629
N 0.281 0.712 0.637
N 0.798 0.490 0.450
N 0.076 0.936 0.902
N 0.569 0.854 0.135
N 0.676 0.933 0.362
N 0.761 0.323 0.461
N 0.379 0.359 0.550
N 0.337 0.471 0.372
N 0.577 0.951 0.864
N 0.070 0.867 0.103
N 0.210 0.345 0.540
N 0.332 0.871 0.628
N 0.794 0.209 0.640
N 0.290 0.995 0.451
N 0.574 0.439 0.897
N 0.068 0.355 0.136
N 0.180 0.445 0.358
N 0.272 0.822 0.461
The shared sites:
1 0.553 0.294 0.235
2 0.557 0.422 0.017
3 0.068 0.488 0.782
4 0.568 0.801 0.220
5 0.581 0.925 0.999
6 0.105 0.004 0.765
7 0.073 0.837 0.238
8 0.089 0.891 0.982
9 0.596 0.986 0.781
10 0.058 0.326 0.216
11 0.052 0.385 0.000
12 0.556 0.478 0.764

Each line gives the elements on the shared sites in that order, the space group before relaxing if it isn't P1, the number of arrangements that symmetry makes the same as this one, the relaxed volume in Å³/atom, and the energy in meV per atom above the lowest state of Yb4Pb3Se3N12 that the search found. These are the 100 lowest of the 924, in no order.

Se Pb Pb Pb Se Se Se Pb Pb Se Pb Se, ×1, 21.70, +89.9
Se Pb Pb Pb Se Pb Se Pb Se Pb Se Se, ×1, 21.92, +65.2
Se Pb Pb Se Pb Se Pb Pb Pb Se Se Se, ×1, 21.76, +129.7
Se Pb Pb Se Se Se Pb Pb Se Pb Se Pb, ×1, 22.65, +119.1
Se Se Pb Pb Se Se Pb Pb Pb Se Pb Se, ×1, 21.94, +128.6
Se Se Pb Pb Pb Se Se Pb Pb Se Pb Se, ×1, 21.82, +128.2
Se Se Pb Pb Se Se Se Pb Se Pb Pb Pb, ×1, 22.24, +129.1
Se Se Pb Pb Se Se Pb Pb Pb Pb Se Se, ×1, 22.07, +72.8
Se Se Pb Pb Pb Se Se Pb Pb Pb Se Se, ×1, 21.57, +67.2
Se Pb Pb Se Se Se Se Pb Pb Pb Pb Se, ×1, 21.71, +90.7
Se Pb Pb Pb Se Se Se Pb Pb Pb Se Se, ×1, 21.49, +0.6
Se Se Pb Se Pb Se Se Pb Pb Pb Pb Se, ×1, 21.98, +128.4
Se Pb Se Pb Se Pb Se Se Pb Pb Se Pb, ×1, 22.36, +114.7
Se Pb Pb Pb Se Se Pb Pb Se Se Se Pb, ×1, 22.93, +115.6, left the framework
Se Se Pb Se Se Se Pb Pb Pb Pb Pb Se, ×1, 22.23, +116.0
Se Pb Se Pb Pb Se Se Se Pb Pb Pb Se, ×1, 21.82, +128.2
Se Pb Pb Pb Pb Se Pb Se Pb Se Se Se, ×1, 22.41, +119.0
Se Pb Se Pb Se Pb Se Pb Pb Se Se Pb, ×1, 22.45, +125.0
Se Pb Pb Pb Pb Se Se Se Se Pb Se Pb, ×1, 22.26, +129.6
Se Se Pb Pb Pb Se Se Se Pb Pb Pb Se, ×1, 21.73, +85.5
Se Pb Se Se Se Pb Se Pb Pb Pb Se Pb, ×1, 22.47, +125.0
Se Pb Pb Se Pb Se Pb Se Pb Pb Se Se, ×1, 21.94, +126.8
Se Se Pb Pb Se Se Pb Se Pb Pb Pb Se, ×1, 22.17, +123.7
Se Pb Se Pb Pb Se Se Pb Pb Pb Se Se, ×1, 21.62, +90.7
Pb Pb Pb Pb Se Se Se Pb Se Pb Se Se, ×1, 22.16, +84.1
Se Pb Pb Pb Se Se Se Se Pb Pb Pb Se, ×1, 21.61, +67.2
Se Pb Se Pb Se Se Pb Pb Pb Pb Se Se, ×1, 22.14, +84.1
Pb Se Pb Pb Se Se Se Pb Pb Pb Se Se, ×1, 22.02, +77.3
Se Pb Pb Pb Pb Se Se Se Se Pb Pb Se, ×1, 21.82, +128.2
Se Pb Se Pb Se Se Pb Pb Pb Se Se Pb, ×1, 23.03, +117.5, left the framework
Se Pb Pb Pb Se Pb Se Se Se Pb Se Pb, ×1, 22.39, +114.7
Se Pb Se Pb Se Pb Se Pb Pb Pb Se Se, ×1, 21.92, +65.2
Pb Se Pb Se Pb Se Pb Pb Pb Se Se Se, ×1, 22.96, +115.9, left the framework
Se Pb Pb Pb Se Se Se Se Pb Pb Se Pb, ×1, 22.17, +73.0
Se Se Se Pb Se Se Se Pb Pb Pb Pb Pb, ×1, 22.46, +125.1
Se Se Pb Pb Se Pb Se Se Pb Pb Pb Se, ×1, 22.18, +128.3
Se Pb Se Se Se Se Pb Pb Pb Pb Se Pb, ×1, 22.54, +119.5
Se Se Pb Pb Pb Se Se Se Pb Pb Se Pb, ×1, 22.27, +123.9
Pb Pb Pb Se Se Se Pb Pb Pb Se Se Se, ×1, 22.51, +68.5
Se Pb Pb Se Se Pb Pb Pb Pb Se Se Se, ×1, 22.59, +123.8
Pb Pb Pb Se Se Se Pb Se Pb Pb Se Se, ×1, 22.23, +108.4
Pb Se Pb Pb Se Se Se Se Pb Pb Pb Se, ×1, 22.12, +128.2
Se Pb Pb Se Se Pb Se Pb Se Pb Se Pb, ×1, 22.48, +125.1
Se Pb Pb Pb Se Se Pb Pb Se Pb Se Se, ×1, 22.14, +84.1
Pb Pb Se Pb Se Se Se Pb Pb Pb Se Se, ×1, 22.15, +84.1
Se Pb Pb Pb Pb Se Se Pb Se Pb Se Se, ×1, 21.62, +89.8
Pb Se Pb Se Pb Se Pb Se Pb Pb Se Se, ×1, 22.55, +127.7, left the framework
Se Pb Se Pb Pb Pb Se Se Se Pb Se Pb, ×1, 22.89, +124.2
Se Pb Pb Pb Se Se Se Pb Pb Se Se Pb, ×1, 22.27, +84.4
Se Pb Pb Pb Se Pb Se Pb Se Se Se Pb, ×1, 22.48, +125.0
Pb Pb Pb Pb Se Se Pb Se Pb Se Se Se, ×1, 22.27, +108.7
Se Pb Pb Se Se Se Se Pb Pb Pb Se Pb, ×1, 22.28, +84.4
Se Se Pb Pb Se Pb Se Pb Pb Pb Se Se, ×1, 22.10, +74.1
Se Pb Se Pb Se Se Se Pb Pb Pb Se Pb, ×1, 22.15, +66.0
Se Pb Pb Pb Se Pb Se Se Pb Pb Se Se, ×1, 22.09, +77.6
Pb Pb Pb Pb Se Se Se Pb Pb Se Se Se, ×1, 22.14, +66.0
Pb Se Pb Pb Se Se Pb Pb Pb Se Se Se, ×1, 22.28, +114.5
Se Se Pb Pb Se Se Se Se Pb Pb Pb Pb, ×1, 22.26, +123.8
Se Se Se Pb Pb Se Se Pb Pb Pb Se Pb, ×1, 22.53, +119.4
Se Se Pb Pb Pb Pb Se Se Pb Pb Se Se, ×1, 22.18, +128.4
Se Se Pb Pb Se Pb Se Se Se Pb Pb Pb, ×1, 22.63, +128.3, left the framework
Pb Pb Pb Se Se Se Se Pb Pb Pb Se Se, ×1, 22.17, +66.0
Se Pb Se Pb Se Pb Se Pb Se Pb Se Pb, ×1, 22.50, +90.2
Pb Se Pb Se Se Se Pb Pb Pb Pb Se Se, ×1, 22.25, +106.1
Se Pb Se Pb Se Se Se Se Pb Pb Pb Pb, ×1, 22.24, +129.5
Pb Pb Se Pb Se Se Pb Pb Pb Se Se Se, ×1, 22.40, +125.0
Se Pb Pb Se Se Pb Se Pb Pb Pb Se Se, ×1, 22.27, +84.4
Se Se Pb Pb Se Se Se Pb Pb Pb Se Pb, ×1, 22.19, +71.1
Se Se Pb Pb Se Pb Se Pb Se Pb Se Pb, ×1, 22.38, +108.8
Pb Pb Se Se Se Se Pb Pb Pb Pb Se Se, ×1, 22.37, +114.6
Pb Se Pb Pb Pb Se Se Se Pb Pb Se Se, ×1, 22.12, +128.1
Se Pb Pb Se Se Se Pb Pb Pb Se Se Pb, ×1, 22.77, +115.6
Se Se Pb Pb Pb Se Se Pb Se Pb Pb Se, ×1, 21.82, +128.6
Se Pb Pb Pb Se Se Se Pb Se Pb Pb Se, ×1, 21.63, +90.7
Se Pb Se Pb Se Pb Se Se Se Pb Pb Pb, ×1, 22.93, +117.1, left the framework
Se Pb Pb Pb Se Pb Se Pb Pb Se Se Se, ×1, 22.27, +84.4
Pb Pb Pb Pb Se Se Se Se Pb Pb Se Se, ×1, 21.99, +73.8
Se Se Pb Pb Se Se Se Pb Pb Pb Pb Se, ×1, 21.60, +67.3
Se Se Se Pb Se Pb Se Se Pb Pb Pb Pb, ×1, 22.61, +128.0, left the framework
Se Pb Pb Se Pb Se Se Pb Pb Pb Se Se, ×1, 21.67, +89.8
Se Pb Pb Se Se Se Pb Pb Pb Pb Se Se, ×1, 21.85, +65.2
Se Se Pb Se Pb Se Pb Pb Pb Pb Se Se, ×1, 21.97, +128.7
Se Pb Pb Pb Se Se Pb Pb Pb Se Se Se, ×1, 22.06, +58.2, left the framework
Se Pb Pb Pb Pb Se Se Pb Pb Se Se Se, ×1, 21.69, +90.7
Se Pb Pb Pb Se Se Se Pb Se Pb Se Pb, ×1, 22.15, +66.0
Se Se Pb Pb Pb Se Se Pb Se Pb Se Pb, ×1, 22.40, +124.2
Se Pb Pb Se Se Se Pb Pb Pb Se Pb Se, ×1, 21.79, +129.7
Se Se Pb Pb Pb Se Pb Pb Pb Se Se Se, ×1, 21.95, +129.5
Se Pb Pb Se Se Se Pb Se Pb Pb Pb Se, ×1, 21.96, +128.2
Se Se Pb Pb Pb Se Pb Se Pb Pb Se Se, ×1, 22.18, +123.6
Se Se Se Pb Pb Se Se Pb Pb Pb Pb Se, ×1, 21.80, +128.7
Pb Pb Pb Se Se Se Pb Pb Se Pb Se Se, ×1, 22.36, +114.4
Se Se Se Pb Se Pb Se Pb Pb Pb Se Pb, ×1, 22.35, +108.8
Se Pb Pb Se Pb Se Se Se Pb Pb Pb Se, ×1, 21.80, +128.7
Se Pb Pb Pb Pb Se Se Se Pb Pb Se Se, ×1, 21.61, +67.3
Se Pb Pb Pb Se Se Pb Se Pb Pb Se Se, ×1, 22.05, +70.8
Se Pb Se Pb Se Se Se Pb Pb Pb Pb Se, ×1, 21.61, +89.8
Se Pb Pb Pb Pb Se Se Se Pb Se Pb Se, ×1, 21.80, +128.6
Pb Pb Pb Pb Se Se Pb Pb Se Se Se Se, ×1, 22.41, +125.0
Se Pb Pb Pb Se Se Pb Se Pb Se Pb Se, ×1, 21.91, +126.7

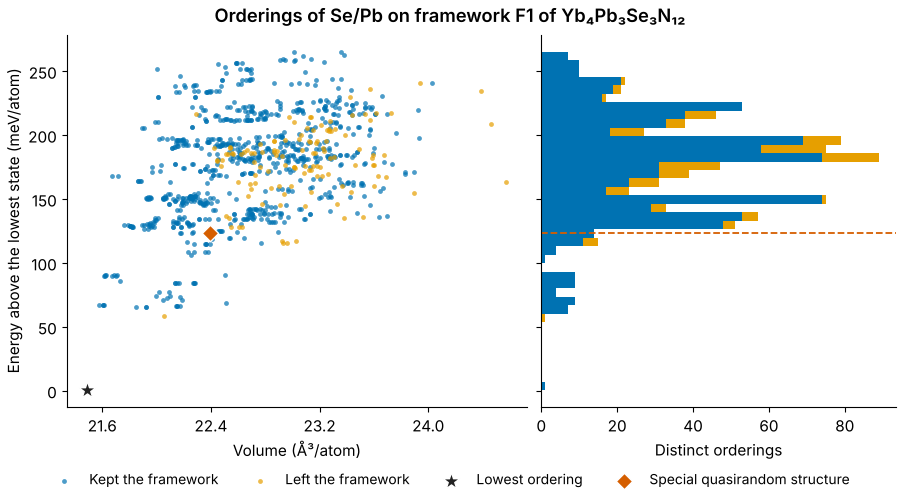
The 924 distinct orderings of Se/Pb in the 44-atom cell of framework F1 lie from +0.6 to +265.3 meV/atom once relaxed. The special quasirandom structure lies at +123.6. The mean over all arrangements is +176.4. In 123 the atoms left the framework.
